# Thermal expansion and heat capacity: Rb2Sr2AsN, polymorph F1

The nominal charges in Rb2Sr2AsN are Rb +1, Sr +2, As -3 and N -3.

The phonons here are calculated in the learned interatomic potential that was used for the structure search.

A harmonic crystal doesn't expand. A real one does because its frequencies change with strain, so that straining it can lower the phonons' free energy at the cost of some elastic energy. Two routes are taken. The first expands to first order about the static structure, which gives every direction. The second finds the least of the free energy over several volumes, which also gives the bulk modulus against temperature, but it keeps the static shape of the cell at each volume. Neither includes the change of frequency that the phonons' own amplitudes bring.

Polymorph F1's values are those of ordering F1-1 (P-1, 48 atoms) alone. It stands for 100% of the weight at 300 K, which is its own and that of any other orderings that weren't calculated and are assigned to it. It is periodic, so disorder among the sites isn't included.

## Polymorph F1

The ordering (P-1, 48 atoms) was taken from DFT and relaxed again in the learned potential, since phonons need a structure at rest in the forces that are used. Its volume went from 40.433 to 39.968 Å³ per atom, a change of −1.2%, and the furthest that an atom moved within the cell was 0.176 Å. The conventional cell is then a = 7.701, b = 15.430 and c = 16.380 Å, with α = 83.5°, β = 82.8° and γ = 89.1°.

The force constants come from moving each of the 48 atoms of the primitive cell by ±0.02 Å along three axes, in a supercell of 1056 atoms whose shortest repeat is 36.7 Å. On a mesh of 12×6×6 wave vectors, which avoids Γ, the frequencies reach 44.31 THz and average 4.26 THz. The lowest is 0.10 THz, so none is imaginary.

The mesh's modes are spread as follows, per atom of the crystal. Each mode is divided among the elements by their shares of its kinetic energy.

| Frequency (THz) | All | N | As | Rb | Sr |
| --- | --- | --- | --- | --- | --- |
| 0.00 to 1.48 | 0.7085 | 0.0042 | 0.0509 | 0.5632 | 0.0902 |
| 1.48 to 2.95 | 0.8031 | 0.0101 | 0.1271 | 0.4077 | 0.2582 |
| 2.95 to 4.43 | 0.6342 | 0.0136 | 0.2382 | 0.0267 | 0.3556 |
| 4.43 to 5.91 | 0.3542 | 0.0057 | 0.0818 | 0.0022 | 0.2644 |
| 5.91 to 7.39 | 0.0625 | 0.0542 | 0.0005 | 0.0001 | 0.0077 |
| 7.39 to 8.86 | 0.0823 | 0.0719 | 0.0003 | 0.0001 | 0.0101 |
| 8.86 to 10.34 | 0.1052 | 0.0995 | 0.0004 | 0.0001 | 0.0053 |
| 10.34 to 11.82 | 0.1556 | 0.1481 | 0.0006 | 0.0001 | 0.0069 |
| 11.82 to 13.29 | 0.0528 | 0.0511 | 0.0001 | 0.0000 | 0.0016 |
| 41.36 to 42.84 | 0.0208 | 0.0208 | 0.0000 | 0.0000 | 0.0000 |
| 42.84 to 44.31 | 0.0208 | 0.0208 | 0.0000 | 0.0000 | 0.0000 |

### Heat capacity and entropy

With x = hν/kT, a mode adds k·x²eˣ/(eˣ − 1)² to the heat capacity, k[x/(eˣ − 1) − ln(1 − e⁻ˣ)] to the entropy, and hν/2 + kT ln(1 − e⁻ˣ) to the free energy. These are averaged over the mesh, and given per atom. The mean square frequency is 48.42 THz², which corresponds to a Debye temperature of (h/k)·√(5⟨ν²⟩/3) = 431 K.

| T (K) | Free energy (meV) | Energy (meV) | Entropy (k) | Cv (k) | Cv (J/(g K)) |
| --- | --- | --- | --- | --- | --- |
| 0 | 26.44 | 26.44 | 0.0000 | 0.0000 | 0.0000 |
| 30 | 25.86 | 27.51 | 0.6360 | 0.9853 | 0.1130 |
| 40 | 25.17 | 28.50 | 0.9641 | 1.3000 | 0.1491 |
| 50 | 24.20 | 29.73 | 1.2825 | 1.5533 | 0.1781 |
| 75 | 20.64 | 33.58 | 2.0021 | 1.9866 | 0.2278 |
| 100 | 15.66 | 38.17 | 2.6125 | 2.2504 | 0.2580 |
| 125 | 9.45 | 43.22 | 3.1347 | 2.4247 | 0.2780 |
| 150 | 2.20 | 48.58 | 3.5880 | 2.5454 | 0.2918 |
| 200 | −14.95 | 59.90 | 4.3430 | 2.6949 | 0.3090 |
| 250 | −35.02 | 71.71 | 4.9542 | 2.7788 | 0.3186 |
| 300 | −57.50 | 83.80 | 5.4657 | 2.8302 | 0.3245 |
| 350 | −82.02 | 96.07 | 5.9047 | 2.8643 | 0.3284 |
| 400 | −108.30 | 108.47 | 6.2888 | 2.8884 | 0.3312 |
| 450 | −136.15 | 120.95 | 6.6301 | 2.9064 | 0.3332 |
| 500 | −165.39 | 133.51 | 6.9371 | 2.9202 | 0.3348 |
| 600 | −227.54 | 158.76 | 7.4714 | 2.9401 | 0.3371 |
| 700 | −293.93 | 184.16 | 7.9257 | 2.9535 | 0.3386 |
| 800 | −363.96 | 209.66 | 8.3207 | 2.9629 | 0.3397 |
| 900 | −437.20 | 235.22 | 8.6701 | 2.9698 | 0.3405 |
| 1000 | −513.29 | 260.83 | 8.9833 | 2.9750 | 0.3411 |

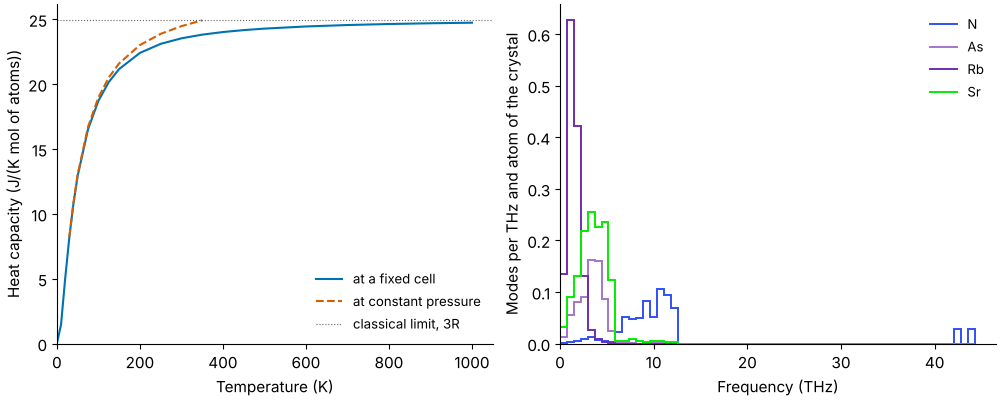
The lattice's heat capacity in F1 (left), and the density of the phonons from which it comes, divided among the elements by their shares of each mode's kinetic energy (right). The curve at constant pressure ends before the strain from warming passes 1.7% in the mean or 3% in one direction.

### Stiffness

The cell was strained by ±0.6% in each of the six Voigt directions, with shears as engineering strains, and its atoms were relaxed each time. x, y and z are the Cartesian axes in which the conventional cell's unit vectors are a = (1.000, 0.000, 0.000), b = (0.017, 1.000, 0.000), c = (0.126, 0.111, 0.986). Stresses are in GPa, and positive in tension.

| Strain | xx | yy | zz | yz | xz | xy | Energy (meV/atom) | Largest shift (Å) |
| --- | --- | --- | --- | --- | --- | --- | --- | --- |
| +xx | 0.165 | 0.015 | 0.056 | −0.001 | 0.001 | 0.001 | 0.123 | 0.026 |
| −xx | −0.176 | −0.018 | −0.054 | 0.001 | −0.001 | 0.000 | 0.131 | 0.025 |
| +yy | 0.015 | 0.156 | 0.057 | 0.000 | −0.001 | −0.002 | 0.117 | 0.033 |
| −yy | −0.019 | −0.162 | −0.058 | 0.000 | 0.001 | 0.002 | 0.121 | 0.031 |
| +zz | 0.051 | 0.056 | 0.092 | 0.001 | −0.003 | 0.005 | 0.070 | 0.035 |
| −zz | −0.056 | −0.060 | −0.094 | 0.000 | 0.001 | −0.006 | 0.070 | 0.031 |
| +yz | −0.001 | 0.000 | 0.000 | 0.023 | 0.001 | 0.000 | 0.018 | 0.017 |
| −yz | 0.001 | −0.001 | 0.000 | −0.023 | −0.002 | 0.000 | 0.018 | 0.018 |
| +xz | 0.000 | −0.002 | −0.002 | 0.002 | 0.021 | −0.001 | 0.015 | 0.023 |
| −xz | −0.003 | 0.000 | 0.001 | −0.001 | −0.022 | 0.000 | 0.017 | 0.021 |
| +xy | 0.000 | −0.003 | 0.005 | 0.000 | −0.001 | 0.084 | 0.063 | 0.024 |
| −xy | −0.002 | 0.001 | −0.005 | 0.000 | 0.000 | −0.084 | 0.064 | 0.019 |

Each column of the stiffness is the difference between two such stresses over 0.012. So C₁₁ = (0.165 − (−0.176))/0.012 = 28.4 GPa. Making the matrix symmetric and giving it the relaxed structure's symmetry changes no entry by more than 0.2 GPa.

| C (GPa) | xx | yy | zz | yz | xz | xy |
| --- | --- | --- | --- | --- | --- | --- |
| xx | 28.4 | 2.8 | 9.0 | −0.1 | 0.2 | 0.2 |
| yy | 2.8 | 26.4 | 9.6 | 0.0 | −0.2 | −0.3 |
| zz | 9.0 | 9.6 | 15.5 | 0.0 | −0.3 | 0.9 |
| yz | −0.1 | 0.0 | 0.0 | 3.9 | 0.2 | −0.1 |
| xz | 0.2 | −0.2 | −0.3 | 0.2 | 3.5 | −0.1 |
| xy | 0.2 | −0.3 | 0.9 | −0.1 | −0.1 | 14.0 |

Its least eigenvalue is 3.4 GPa, so it resists every strain. Its inverse is the compliance S, and one over the sum of S's upper left nine entries is the static bulk modulus under even pressure, 12.3 GPa.

### Grüneisen parameters

The force constants were calculated again in each of the twelve strained cells. A mode with eigenvector e and angular frequency ω then has γᵢ = −⟨e|∂D/∂εᵢ|e⟩/(2ω²) = −∂ln ω/∂εᵢ, where D is the dynamical matrix, and its volume parameter is the mean of γ along x, y and z. The optical modes at Γ are these. Modes within 0.005 THz share their mean. No separate long-range electric term is added to the phonons, so the splitting of longitudinal from transverse optical modes is missing at Γ and rough near it.

| Mode | THz | Mostly | γ xx | γ yy | γ zz | γ volume |
| --- | --- | --- | --- | --- | --- | --- |
| 4 | 0.41 | Rb 86% | 64.36 | 0.69 | 11.00 | 25.35 |
| 5 | 0.43 | Rb 81% | 51.18 | −3.50 | 3.38 | 17.02 |
| 6 | 0.59 | Rb 83% | 8.04 | −4.26 | 1.45 | 1.75 |
| 7 | 0.61 | Rb 79% | 3.12 | −3.76 | 1.82 | 0.39 |
| 8 | 0.69 | Rb 77% | 0.65 | −2.05 | 1.09 | −0.10 |
| 9 | 0.73 | Rb 87% | 0.73 | −1.78 | 3.46 | 0.80 |
| 10 | 0.74 | Rb 68% | 1.33 | −4.24 | 0.67 | −0.75 |
| 11 | 0.77 | Rb 82% | 3.49 | 0.30 | 0.72 | 1.50 |
| 12 | 0.80 | Rb 85% | 6.02 | 0.08 | −0.28 | 1.94 |
| 13 | 0.82 | Rb 82% | 2.84 | −0.50 | 1.36 | 1.23 |
| 14 | 0.85 | Rb 82% | 0.47 | −0.88 | 1.85 | 0.48 |
| 15 | 0.88 | Rb 87% | 0.82 | 1.30 | 2.99 | 1.71 |
| 16 | 0.90 | Rb 88% | 1.61 | −0.88 | 2.30 | 1.01 |
| 17 | 0.92 | Rb 75% | 0.85 | 1.03 | 0.18 | 0.69 |
| 18 | 0.94 | Rb 78% | 1.20 | −0.25 | −0.01 | 0.31 |
| 19 | 1.02 | Rb 94% | −0.21 | −0.37 | 2.11 | 0.51 |
| 20 | 1.05 | Rb 92% | 0.04 | 0.91 | 1.96 | 0.97 |
| 21 | 1.07 | Rb 91% | 4.21 | −0.31 | 2.66 | 2.19 |
| 22 | 1.13 | Rb 83% | 0.77 | 2.36 | 2.30 | 1.81 |
| 23 | 1.16 | Rb 64% | 2.59 | 1.87 | 0.86 | 1.77 |
| 24 | 1.18 | Rb 82% | 1.06 | −0.37 | 1.80 | 0.83 |
| 25 | 1.29 | Rb 63% | 1.53 | 0.68 | 1.53 | 1.25 |
| 26 | 1.30 | Rb 74% | 2.37 | 0.90 | 0.56 | 1.28 |
| 27 | 1.31 | Rb 59% | 1.49 | 0.18 | 0.97 | 0.88 |
| 28 | 1.35 | Rb 77% | 1.70 | 0.67 | 1.40 | 1.26 |
| 29 | 1.37 | Rb 88% | 2.63 | 0.41 | 1.06 | 1.37 |
| 30 | 1.39 | Rb 71% | 2.18 | 0.63 | 1.56 | 1.46 |
| 31 | 1.42 | Rb 60% | 0.06 | 0.16 | 1.30 | 0.51 |
| 32 | 1.44 | Rb 79% | 1.75 | −0.10 | 1.63 | 1.09 |
| 33 | 1.45 | Rb 81% | 1.75 | −0.10 | 1.63 | 1.09 |
| 34 | 1.48 | Rb 67% | 1.32 | 0.15 | 1.26 | 0.91 |
| 35 | 1.50 | Rb 85% | 2.24 | 0.53 | 0.81 | 1.19 |
| 36 | 1.50 | Rb 81% | 0.61 | 0.97 | 0.66 | 0.75 |
| 37 | 1.55 | Rb 83% | 1.76 | 0.74 | 1.25 | 1.25 |
| 38 | 1.58 | Rb 68% | 3.18 | −0.16 | 1.62 | 1.55 |
| 39 | 1.61 | Rb 65% | 1.16 | −0.12 | 1.18 | 0.74 |
| 40 | 1.63 | Rb 85% | 1.30 | 0.85 | 1.79 | 1.31 |
| 41 | 1.65 | Rb 71% | 1.54 | 0.81 | 0.83 | 1.06 |
| 42 | 1.66 | Rb 81% | 1.40 | 0.32 | 0.40 | 0.71 |
| 43 | 1.67 | Rb 58% | 1.75 | 0.36 | 1.03 | 1.05 |
| 44 | 1.68 | Rb 85% | 2.21 | 0.66 | 0.37 | 1.08 |
| 45 | 1.73 | Rb 45% | 1.09 | 0.28 | 0.71 | 0.69 |
| 46 | 1.76 | Rb 89% | 1.18 | 0.38 | 0.93 | 0.83 |
| 47 | 1.76 | Rb 85% | 1.04 | 0.71 | 0.51 | 0.75 |
| 48 | 1.83 | Rb 44% | 0.32 | 0.42 | 0.92 | 0.55 |
| 49 | 1.85 | Rb 59% | 1.44 | −0.39 | 0.70 | 0.58 |
| 50 | 1.89 | Rb 81% | 1.21 | 0.96 | 2.10 | 1.42 |
| 51 | 1.99 | Rb 91% | 0.19 | 0.22 | 0.87 | 0.43 |
| 52 | 1.99 | Rb 83% | 0.19 | 0.22 | 0.87 | 0.43 |
| 53 | 2.02 | Rb 55% | −0.37 | 0.57 | 0.38 | 0.19 |
| 54 | 2.07 | Rb 59% | 1.07 | 0.97 | 1.10 | 1.05 |
| 55 | 2.10 | Rb 78% | 0.57 | 0.70 | 0.50 | 0.59 |
| 56 | 2.18 | Rb 87% | 0.89 | 0.94 | 1.30 | 1.04 |
| 57 | 2.23 | Sr 44% | 0.95 | 1.03 | 0.83 | 0.94 |
| 58 | 2.26 | Rb 54% | 0.96 | 1.35 | 1.00 | 1.10 |
| 59 | 2.30 | Sr 42% | 0.01 | 0.35 | 0.71 | 0.36 |
| 60 | 2.39 | Sr 42% | 0.59 | 0.42 | 0.04 | 0.35 |
| 61 | 2.41 | Rb 44% | 0.53 | 1.04 | 0.33 | 0.63 |
| 62 | 2.43 | Sr 43% | 0.77 | 0.92 | 0.87 | 0.85 |
| 63 | 2.49 | Sr 64% | 0.70 | 0.99 | 1.02 | 0.90 |
| 64 | 2.52 | Sr 48% | 0.66 | 0.97 | 0.84 | 0.82 |
| 65 | 2.56 | Sr 44% | 1.29 | 0.56 | 1.30 | 1.05 |
| 66 | 2.56 | Sr 44% | 0.97 | 1.21 | 0.79 | 0.99 |
| 67 | 2.71 | Sr 65% | 0.49 | 0.85 | 1.14 | 0.83 |
| 68 | 2.72 | Sr 49% | 0.49 | 0.85 | 1.14 | 0.83 |
| 69 | 2.79 | Sr 73% | −0.07 | 0.08 | 1.88 | 0.63 |
| 70 | 2.83 | Sr 61% | 0.44 | 0.53 | 1.21 | 0.73 |
| 71 | 2.85 | As 47% | 0.14 | 0.35 | 0.51 | 0.33 |
| 72 | 2.89 | Sr 64% | 1.16 | 1.69 | 0.28 | 1.04 |
| 73 | 2.96 | Sr 75% | 1.12 | 0.96 | 0.51 | 0.86 |
| 74 | 3.00 | Sr 74% | 0.76 | 1.29 | 0.42 | 0.83 |
| 75 | 3.02 | As 65% | 0.46 | 0.24 | 1.21 | 0.63 |
| 76 | 3.06 | Sr 76% | 0.60 | 0.71 | 0.51 | 0.60 |
| 77 | 3.07 | As 55% | 0.25 | 0.09 | 0.80 | 0.38 |
| 78 | 3.18 | Sr 50% | −0.06 | −0.24 | 0.51 | 0.07 |
| 79 | 3.21 | Sr 49% | 0.43 | 0.39 | 0.85 | 0.56 |
| 80 | 3.24 | Sr 55% | 0.51 | 0.87 | 0.55 | 0.64 |
| 81 | 3.25 | As 55% | 1.00 | 0.62 | 1.14 | 0.92 |
| 82 | 3.29 | As 59% | 1.14 | 0.74 | 1.21 | 1.03 |
| 83 | 3.36 | Sr 75% | 0.68 | 0.78 | 0.24 | 0.57 |
| 84 | 3.44 | Sr 60% | 0.59 | 0.13 | 0.60 | 0.44 |
| 85 | 3.49 | Sr 71% | 0.61 | 0.77 | 0.76 | 0.71 |
| 86 | 3.51 | Sr 66% | 0.25 | 0.32 | 0.13 | 0.23 |
| 87 | 3.58 | Sr 53% | 0.72 | 0.34 | 0.80 | 0.62 |
| 88 | 3.61 | Sr 61% | 0.83 | 1.10 | 0.67 | 0.87 |
| 89 | 3.68 | Sr 49% | 0.73 | 0.80 | 0.75 | 0.76 |
| 90 | 3.71 | Sr 54% | 0.70 | 0.88 | 0.60 | 0.73 |
| 91 | 3.74 | Sr 50% | 1.08 | 0.76 | 0.70 | 0.85 |
| 92 | 3.80 | Sr 49% | 0.88 | 0.95 | 1.06 | 0.96 |
| 93 | 3.83 | Sr 62% | 0.40 | 0.99 | 0.75 | 0.71 |
| 94 | 3.88 | As 60% | 1.30 | 1.50 | 0.76 | 1.18 |
| 95 | 3.91 | As 58% | 0.60 | 1.00 | 1.02 | 0.87 |
| 96 | 3.98 | As 57% | 1.07 | 0.90 | 0.64 | 0.87 |
| 97 | 4.00 | Sr 81% | 0.45 | 0.83 | 0.21 | 0.50 |
| 98 | 4.07 | Sr 61% | 0.47 | 0.84 | 0.71 | 0.68 |
| 99 | 4.17 | Sr 57% | 1.02 | 0.94 | 0.52 | 0.83 |
| 100 | 4.19 | Sr 56% | 0.68 | 0.70 | 0.51 | 0.63 |
| 101 | 4.26 | Sr 61% | 0.53 | 0.51 | 0.52 | 0.52 |
| 102 | 4.36 | Sr 79% | 0.61 | 0.23 | 0.45 | 0.43 |
| 103 | 4.37 | As 62% | 0.66 | 0.28 | 0.85 | 0.60 |
| 104 | 4.44 | Sr 57% | 0.61 | 0.54 | 0.73 | 0.63 |
| 105 | 4.49 | Sr 59% | 0.42 | 0.46 | 0.69 | 0.52 |
| 106 | 4.62 | Sr 56% | 0.21 | 0.49 | 0.99 | 0.56 |
| 107 | 4.75 | Sr 79% | 0.40 | 0.66 | 0.74 | 0.60 |
| 108 | 4.83 | Sr 77% | 0.75 | 0.47 | 0.38 | 0.53 |
| 109 | 4.89 | Sr 80% | 0.81 | 0.60 | 0.37 | 0.59 |
| 110 | 4.91 | Sr 62% | 0.77 | 0.35 | 0.47 | 0.53 |
| 111 | 4.95 | Sr 76% | 1.19 | 0.35 | 0.60 | 0.71 |
| 112 | 5.01 | Sr 84% | 0.86 | 0.39 | 0.68 | 0.64 |
| 113 | 5.15 | Sr 83% | 0.81 | 0.41 | 0.56 | 0.59 |
| 114 | 5.18 | Sr 77% | 0.69 | 0.77 | 0.49 | 0.65 |
| 115 | 5.20 | Sr 92% | 0.50 | 0.84 | 0.44 | 0.59 |
| 116 | 5.21 | Sr 81% | 0.62 | 0.30 | 0.62 | 0.51 |
| 117 | 5.23 | Sr 66% | 0.47 | 0.55 | 0.79 | 0.60 |
| 118 | 5.28 | Sr 79% | 0.70 | 0.42 | 0.71 | 0.61 |
| 119 | 5.34 | Sr 86% | 0.72 | 0.44 | 0.42 | 0.53 |
| 120 | 5.62 | Sr 94% | 0.81 | 0.75 | 0.33 | 0.63 |
| 121 | 6.29 | N 81% | 1.13 | 1.12 | 0.41 | 0.89 |
| 122 | 6.89 | N 94% | 1.96 | 1.69 | 0.25 | 1.30 |
| 123 | 7.31 | N 88% | −0.08 | 0.42 | 0.56 | 0.30 |
| 124 | 7.62 | N 83% | 0.59 | 0.97 | 0.41 | 0.66 |
| 125 | 7.94 | N 85% | 0.04 | 0.15 | 0.62 | 0.27 |
| 126 | 8.22 | N 89% | 0.01 | −0.02 | 0.56 | 0.18 |
| 127 | 8.77 | N 91% | 0.51 | 0.40 | 0.21 | 0.37 |
| 128 | 8.93 | N 92% | 0.64 | 0.58 | 0.18 | 0.47 |
| 129 | 9.50 | N 99% | 1.34 | 1.08 | 0.10 | 0.84 |
| 130 | 9.54 | N 97% | 1.25 | 1.08 | 0.23 | 0.85 |
| 131 | 10.01 | N 93% | 0.79 | 0.67 | 0.29 | 0.58 |
| 132 | 10.24 | N 93% | 0.77 | 0.79 | 0.27 | 0.61 |
| 133 | 10.45 | N 93% | 1.02 | 0.82 | 0.36 | 0.73 |
| 134 | 10.76 | N 95% | 0.42 | 0.42 | 0.36 | 0.40 |
| 135 | 10.79 | N 94% | 0.17 | 0.16 | 0.23 | 0.19 |
| 136 | 10.91 | N 94% | 0.99 | 0.77 | 0.20 | 0.65 |
| 137 | 11.07 | N 95% | 0.94 | 0.75 | 0.27 | 0.66 |
| 138 | 11.63 | N 97% | 1.01 | 0.77 | 0.28 | 0.69 |
| 139 | 11.67 | N 97% | 0.79 | 0.78 | 0.24 | 0.60 |
| 140 | 11.73 | N 95% | 1.10 | 0.87 | 0.18 | 0.71 |
| 141 | 11.81 | N 97% | 0.75 | 0.74 | 0.25 | 0.58 |
| 142 | 12.51 | N 98% | 1.35 | 0.88 | 0.15 | 0.79 |
| 143 | 42.46 | N 100% | 0.15 | 0.12 | 0.08 | 0.11 |
| 144 | 44.32 | N 100% | 0.20 | 0.18 | 0.13 | 0.17 |

Over the whole mesh, with the branches numbered by frequency at each wave vector:

| Branch | Range (THz) | Mean γ | Its standard deviation | Heat capacity at 300 K (k) | Mostly |
| --- | --- | --- | --- | --- | --- |
| 1 | 0.10 to 0.66 | 2.89 | 2.48 | 1.000 | Rb 61% |
| 2 | 0.16 to 0.70 | 4.98 | 5.55 | 0.999 | Rb 73% |
| 3 | 0.24 to 0.75 | 4.59 | 5.52 | 0.999 | Rb 77% |
| 4 | 0.40 to 0.79 | 5.73 | 5.15 | 0.999 | Rb 77% |
| 5 | 0.44 to 0.81 | 2.98 | 3.67 | 0.999 | Rb 74% |
| 6 | 0.54 to 0.84 | 1.44 | 1.14 | 0.999 | Rb 78% |
| 7 | 0.58 to 0.86 | 1.40 | 0.94 | 0.999 | Rb 79% |
| 8 | 0.63 to 0.91 | 1.33 | 0.94 | 0.999 | Rb 82% |
| 9 | 0.65 to 0.93 | 1.41 | 0.81 | 0.999 | Rb 82% |
| 10 | 0.70 to 0.94 | 1.47 | 0.63 | 0.999 | Rb 84% |
| 11 | 0.72 to 0.96 | 1.43 | 0.64 | 0.998 | Rb 85% |
| 12 | 0.76 to 0.98 | 1.29 | 0.64 | 0.998 | Rb 85% |
| 13 | 0.79 to 0.99 | 1.24 | 0.60 | 0.998 | Rb 83% |
| 14 | 0.84 to 1.00 | 1.24 | 0.64 | 0.998 | Rb 84% |
| 15 | 0.86 to 1.01 | 1.16 | 0.53 | 0.998 | Rb 84% |
| 16 | 0.89 to 1.03 | 1.25 | 0.53 | 0.998 | Rb 82% |
| 17 | 0.92 to 1.04 | 1.23 | 0.55 | 0.998 | Rb 83% |
| 18 | 0.95 to 1.07 | 1.41 | 0.48 | 0.998 | Rb 82% |
| 19 | 0.99 to 1.09 | 1.30 | 0.38 | 0.998 | Rb 84% |
| 20 | 1.01 to 1.11 | 1.30 | 0.32 | 0.998 | Rb 85% |
| 21 | 1.05 to 1.16 | 1.42 | 0.38 | 0.997 | Rb 83% |
| 22 | 1.08 to 1.17 | 1.36 | 0.39 | 0.997 | Rb 78% |
| 23 | 1.11 to 1.20 | 1.33 | 0.36 | 0.997 | Rb 76% |
| 24 | 1.15 to 1.25 | 1.28 | 0.36 | 0.997 | Rb 76% |
| 25 | 1.18 to 1.28 | 1.20 | 0.37 | 0.997 | Rb 74% |
| 26 | 1.20 to 1.31 | 1.22 | 0.39 | 0.997 | Rb 76% |
| 27 | 1.22 to 1.35 | 1.20 | 0.34 | 0.996 | Rb 78% |
| 28 | 1.24 to 1.37 | 1.20 | 0.32 | 0.996 | Rb 78% |
| 29 | 1.29 to 1.40 | 1.11 | 0.31 | 0.996 | Rb 81% |
| 30 | 1.31 to 1.42 | 1.16 | 0.29 | 0.996 | Rb 82% |
| 31 | 1.33 to 1.43 | 1.12 | 0.32 | 0.996 | Rb 79% |
| 32 | 1.37 to 1.46 | 1.16 | 0.29 | 0.996 | Rb 79% |
| 33 | 1.40 to 1.49 | 1.28 | 0.37 | 0.996 | Rb 78% |
| 34 | 1.42 to 1.50 | 1.20 | 0.28 | 0.995 | Rb 79% |
| 35 | 1.45 to 1.52 | 1.19 | 0.28 | 0.995 | Rb 79% |
| 36 | 1.48 to 1.55 | 1.13 | 0.26 | 0.995 | Rb 77% |
| 37 | 1.51 to 1.57 | 1.07 | 0.27 | 0.995 | Rb 75% |
| 38 | 1.53 to 1.59 | 1.05 | 0.26 | 0.995 | Rb 73% |
| 39 | 1.55 to 1.61 | 0.97 | 0.24 | 0.995 | Rb 73% |
| 40 | 1.58 to 1.64 | 0.94 | 0.21 | 0.994 | Rb 73% |
| 41 | 1.61 to 1.68 | 0.94 | 0.18 | 0.994 | Rb 70% |
| 42 | 1.64 to 1.73 | 0.80 | 0.22 | 0.994 | Rb 63% |
| 43 | 1.66 to 1.78 | 0.77 | 0.21 | 0.994 | Rb 66% |
| 44 | 1.68 to 1.80 | 0.89 | 0.22 | 0.994 | Rb 69% |
| 45 | 1.71 to 1.86 | 0.76 | 0.15 | 0.993 | Rb 67% |
| 46 | 1.74 to 1.88 | 0.75 | 0.18 | 0.993 | Rb 62% |
| 47 | 1.77 to 1.91 | 0.63 | 0.19 | 0.993 | Rb 54% |
| 48 | 1.82 to 1.94 | 0.54 | 0.20 | 0.993 | Rb 52% |
| 49 | 1.85 to 1.97 | 0.66 | 0.19 | 0.992 | Rb 59% |
| 50 | 1.87 to 2.00 | 0.69 | 0.20 | 0.992 | Rb 65% |
| 51 | 1.94 to 2.04 | 0.57 | 0.19 | 0.992 | Rb 69% |
| 52 | 1.99 to 2.06 | 0.59 | 0.18 | 0.991 | Rb 72% |
| 53 | 2.00 to 2.08 | 0.62 | 0.22 | 0.991 | Rb 68% |
| 54 | 2.04 to 2.12 | 0.63 | 0.24 | 0.991 | Rb 60% |
| 55 | 2.06 to 2.15 | 0.66 | 0.21 | 0.990 | Rb 55% |
| 56 | 2.12 to 2.21 | 0.67 | 0.31 | 0.990 | Rb 55% |
| 57 | 2.15 to 2.29 | 0.68 | 0.26 | 0.990 | Rb 48% |
| 58 | 2.23 to 2.33 | 0.71 | 0.20 | 0.989 | Rb 42% |
| 59 | 2.26 to 2.38 | 0.56 | 0.20 | 0.989 | Sr 42% |
| 60 | 2.32 to 2.40 | 0.55 | 0.22 | 0.988 | Sr 41% |
| 61 | 2.35 to 2.44 | 0.62 | 0.18 | 0.988 | Sr 41% |
| 62 | 2.39 to 2.50 | 0.74 | 0.18 | 0.987 | Sr 42% |
| 63 | 2.44 to 2.53 | 0.92 | 0.23 | 0.987 | Sr 48% |
| 64 | 2.47 to 2.58 | 0.87 | 0.20 | 0.987 | Sr 47% |
| 65 | 2.52 to 2.61 | 0.93 | 0.14 | 0.986 | Sr 47% |
| 66 | 2.56 to 2.64 | 0.99 | 0.14 | 0.986 | Sr 46% |
| 67 | 2.62 to 2.69 | 0.96 | 0.17 | 0.985 | Sr 52% |
| 68 | 2.64 to 2.74 | 0.86 | 0.17 | 0.985 | Sr 48% |
| 69 | 2.70 to 2.80 | 0.81 | 0.11 | 0.984 | Sr 62% |
| 70 | 2.76 to 2.84 | 0.87 | 0.16 | 0.983 | Sr 57% |
| 71 | 2.82 to 2.93 | 0.79 | 0.14 | 0.983 | Sr 63% |
| 72 | 2.86 to 2.96 | 0.89 | 0.20 | 0.982 | Sr 61% |
| 73 | 2.91 to 3.00 | 0.86 | 0.11 | 0.982 | Sr 54% |
| 74 | 2.94 to 3.02 | 0.91 | 0.16 | 0.981 | Sr 45% |
| 75 | 3.01 to 3.08 | 0.84 | 0.13 | 0.981 | Sr 51% |
| 76 | 3.04 to 3.11 | 0.72 | 0.19 | 0.980 | Sr 61% |
| 77 | 3.07 to 3.14 | 0.63 | 0.18 | 0.980 | Sr 54% |
| 78 | 3.13 to 3.19 | 0.62 | 0.19 | 0.979 | Sr 46% |
| 79 | 3.19 to 3.26 | 0.70 | 0.13 | 0.978 | Sr 50% |
| 80 | 3.21 to 3.32 | 0.67 | 0.18 | 0.978 | Sr 53% |
| 81 | 3.24 to 3.38 | 0.60 | 0.13 | 0.977 | Sr 56% |
| 82 | 3.28 to 3.45 | 0.65 | 0.12 | 0.976 | Sr 60% |
| 83 | 3.36 to 3.47 | 0.66 | 0.08 | 0.975 | Sr 64% |
| 84 | 3.42 to 3.52 | 0.69 | 0.14 | 0.975 | Sr 58% |
| 85 | 3.47 to 3.55 | 0.62 | 0.14 | 0.974 | Sr 61% |
| 86 | 3.51 to 3.59 | 0.69 | 0.12 | 0.974 | Sr 59% |
| 87 | 3.55 to 3.63 | 0.71 | 0.07 | 0.973 | Sr 61% |
| 88 | 3.59 to 3.69 | 0.75 | 0.09 | 0.972 | Sr 58% |
| 89 | 3.65 to 3.74 | 0.76 | 0.09 | 0.971 | Sr 53% |
| 90 | 3.68 to 3.76 | 0.73 | 0.13 | 0.971 | Sr 55% |
| 91 | 3.70 to 3.82 | 0.88 | 0.15 | 0.970 | Sr 54% |
| 92 | 3.74 to 3.86 | 0.88 | 0.15 | 0.970 | Sr 50% |
| 93 | 3.80 to 3.92 | 0.80 | 0.14 | 0.969 | Sr 55% |
| 94 | 3.87 to 3.95 | 0.78 | 0.13 | 0.968 | As 49% |
| 95 | 3.90 to 4.03 | 0.79 | 0.14 | 0.967 | As 48% |
| 96 | 3.92 to 4.09 | 0.69 | 0.09 | 0.966 | Sr 55% |
| 97 | 4.00 to 4.12 | 0.60 | 0.06 | 0.965 | Sr 61% |
| 98 | 4.07 to 4.16 | 0.66 | 0.09 | 0.964 | Sr 61% |
| 99 | 4.14 to 4.21 | 0.67 | 0.11 | 0.964 | Sr 58% |
| 100 | 4.18 to 4.24 | 0.60 | 0.06 | 0.963 | Sr 60% |
| 101 | 4.24 to 4.31 | 0.57 | 0.06 | 0.962 | Sr 58% |
| 102 | 4.31 to 4.37 | 0.58 | 0.07 | 0.961 | Sr 59% |
| 103 | 4.37 to 4.45 | 0.55 | 0.07 | 0.960 | Sr 66% |
| 104 | 4.42 to 4.49 | 0.51 | 0.07 | 0.959 | Sr 65% |
| 105 | 4.45 to 4.55 | 0.58 | 0.04 | 0.958 | Sr 70% |
| 106 | 4.51 to 4.65 | 0.60 | 0.06 | 0.956 | Sr 65% |
| 107 | 4.54 to 4.75 | 0.61 | 0.04 | 0.955 | Sr 74% |
| 108 | 4.59 to 4.83 | 0.64 | 0.07 | 0.954 | Sr 73% |
| 109 | 4.64 to 4.88 | 0.63 | 0.05 | 0.953 | Sr 71% |
| 110 | 4.80 to 4.95 | 0.65 | 0.06 | 0.951 | Sr 71% |
| 111 | 4.83 to 4.97 | 0.67 | 0.05 | 0.950 | Sr 72% |
| 112 | 4.85 to 5.01 | 0.57 | 0.07 | 0.949 | Sr 74% |
| 113 | 4.94 to 5.15 | 0.61 | 0.04 | 0.947 | Sr 79% |
| 114 | 5.10 to 5.17 | 0.58 | 0.04 | 0.946 | Sr 75% |
| 115 | 5.13 to 5.20 | 0.57 | 0.04 | 0.945 | Sr 76% |
| 116 | 5.19 to 5.22 | 0.55 | 0.04 | 0.944 | Sr 78% |
| 117 | 5.20 to 5.26 | 0.57 | 0.04 | 0.944 | Sr 77% |
| 118 | 5.22 to 5.30 | 0.58 | 0.04 | 0.943 | Sr 80% |
| 119 | 5.32 to 5.41 | 0.46 | 0.05 | 0.941 | Sr 84% |
| 120 | 5.45 to 5.61 | 0.53 | 0.07 | 0.937 | Sr 87% |
| 121 | 6.29 to 6.32 | 0.89 | 0.01 | 0.919 | N 79% |
| 122 | 6.87 to 6.89 | 1.26 | 0.01 | 0.905 | N 94% |
| 123 | 7.31 to 7.37 | 0.31 | 0.01 | 0.893 | N 87% |
| 124 | 7.58 to 7.66 | 0.68 | 0.01 | 0.885 | N 83% |
| 125 | 7.94 to 7.97 | 0.26 | 0.01 | 0.875 | N 86% |
| 126 | 8.20 to 8.23 | 0.19 | 0.01 | 0.868 | N 89% |
| 127 | 8.77 to 8.87 | 0.40 | 0.03 | 0.849 | N 92% |
| 128 | 8.87 to 8.93 | 0.49 | 0.04 | 0.847 | N 92% |
| 129 | 9.46 to 9.50 | 0.85 | 0.01 | 0.829 | N 98% |
| 130 | 9.49 to 9.54 | 0.85 | 0.01 | 0.827 | N 98% |
| 131 | 9.87 to 10.05 | 0.47 | 0.08 | 0.813 | N 92% |
| 132 | 9.98 to 10.25 | 0.55 | 0.04 | 0.808 | N 92% |
| 133 | 10.45 to 10.53 | 0.75 | 0.02 | 0.795 | N 93% |
| 134 | 10.73 to 10.83 | 0.37 | 0.03 | 0.785 | N 95% |
| 135 | 10.79 to 10.88 | 0.40 | 0.07 | 0.783 | N 95% |
| 136 | 10.91 to 11.10 | 0.65 | 0.03 | 0.777 | N 95% |
| 137 | 11.05 to 11.24 | 0.65 | 0.02 | 0.772 | N 95% |
| 138 | 11.59 to 11.69 | 0.69 | 0.03 | 0.755 | N 96% |
| 139 | 11.67 to 11.85 | 0.60 | 0.03 | 0.751 | N 97% |
| 140 | 11.72 to 11.99 | 0.62 | 0.04 | 0.747 | N 96% |
| 141 | 11.78 to 12.09 | 0.64 | 0.04 | 0.744 | N 96% |
| 142 | 12.51 to 12.54 | 0.78 | 0.01 | 0.723 | N 98% |
| 143 | 42.34 to 42.48 | 0.11 | 0.00 | 0.052 | N 100% |
| 144 | 44.07 to 44.31 | 0.16 | 0.00 | 0.043 | N 100% |

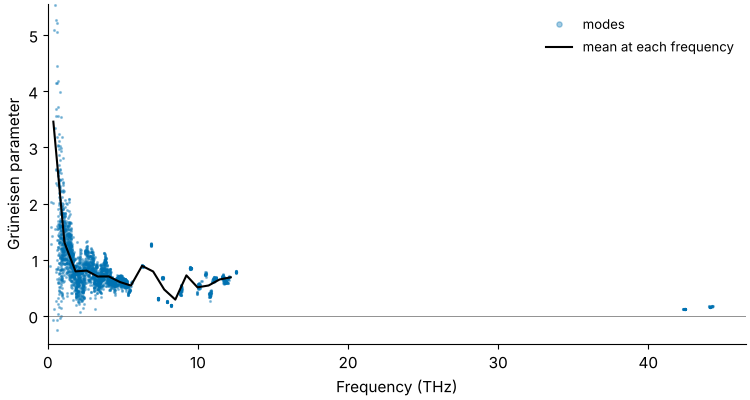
The volume Grüneisen parameters of 2,500 modes of F1 picked at random from the mesh, of which 24 lie outside the plot. A positive one softens as the crystal swells. Modes with a negative one hold 0.6% of the heat capacity at 300 K.

### Expansion to first order

Warming at a fixed cell builds up a thermal pressure, positive in compression, whose slope with temperature is Σ c·γᵢ/V over the modes, where c is a mode's heat capacity. Letting the cell yield turns that into α = S·Σ c·γ/V. At 300 K, Cv = 2.8302 k per atom and V = 39.968 Å³ per atom, so Cv/V = 0.9776 MPa/K.

| Direction | γ, weighted by heat capacity | Thermal pressure's slope (MPa/K) | α (10⁻⁶/K) |
| --- | --- | --- | --- |
| xx | 1.504 | 1.470 | 40.00 |
| yy | 0.476 | 0.466 | 1.93 |
| zz | 0.884 | 0.864 | 33.17 |
| yz | −0.199 | −0.194 | −55.15 |
| xz | 0.332 | 0.324 | 95.03 |
| xy | −0.023 | −0.023 | −3.45 |

The first three add up to a volume coefficient of 75.1×10⁻⁶/K, and the shears are engineering strains. The tensor's principal values are −26.0, 12.0, 89.0×10⁻⁶/K. Zero-point motion alone swells the static cell by 0.52% in volume. The heat capacity at constant pressure adds T·V·α·C·α, which is 0.1129 k per atom at 300 K.

| T (K) | γ = αBV/Cv | α along a (10⁻⁶/K) | along b | along c | α volume | Volume over the static one (%) | Cp (J/(K mol of atoms)) |
| --- | --- | --- | --- | --- | --- | --- | --- |
| 30 | 1.356 | 26.01 | −5.77 | 22.21 | 37.51 | 0.575 | 8.235 |
| 40 | 1.237 | 28.73 | −5.38 | 26.97 | 45.16 | 0.616 | 10.881 |
| 50 | 1.166 | 30.59 | −4.77 | 30.28 | 50.85 | 0.665 | 13.017 |
| 75 | 1.073 | 33.51 | −3.25 | 34.93 | 59.88 | 0.804 | 16.700 |
| 100 | 1.028 | 35.32 | −2.00 | 36.96 | 64.96 | 0.961 | 18.977 |
| 125 | 1.001 | 36.60 | −1.00 | 37.87 | 68.15 | 1.127 | 20.511 |
| 150 | 0.983 | 37.54 | −0.22 | 38.27 | 70.28 | 1.301 | 21.600 |
| 200 | 0.963 | 38.79 | 0.84 | 38.54 | 72.86 | 1.659 | 23.012 |
| 250 | 0.952 | 39.51 | 1.47 | 38.59 | 74.26 | 2.027 | 23.876 |
| 300 | 0.945 | 39.96 | 1.86 | 38.58 | 75.10 | 2.401 | 24.470 |
| 350 | 0.940 | 40.26 | 2.13 | 38.56 | 75.64 | 2.778 | 24.919 |

Under 30 K the mesh is too coarse for the few modes that count. By 400 K the strain from warming has passed 1.7% in the mean or 3% in one direction, and a theory of first order gives no value.

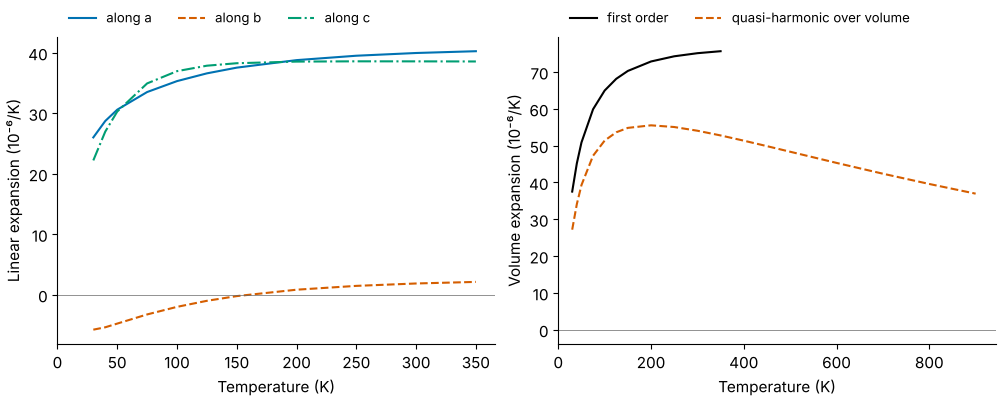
The coefficients of thermal expansion of F1, along the conventional cell's axes to first order (left) and of its volume (right). The first-order curves end before the strain from warming passes 1.7% in the mean or 3% in one direction. The quasi-harmonic curve ends where its least free energy leaves the volumes in the fit, or at 1,000 K.

### The quasi-harmonic approximation over volume

At each of these volumes the cell's shape and the atoms were relaxed in the static potential, and the phonons were calculated again. Energies are in meV per atom, the static one being measured from the static minimum.

| Change (%) | Volume (Å³/atom) | Static energy | Static pressure (GPa) | Lowest mode (THz) | Mean (THz) | Phonons' free energy at 0 K | 300 K | 600 K | 900 K | In the fit |
| --- | --- | --- | --- | --- | --- | --- | --- | --- | --- | --- |
| −3.5 | 38.569 | 2.01 | 0.476 | 0.11 | 4.357 | 27.03 | −54.88 | −222.43 | −429.57 | yes |
| −2.0 | 39.169 | 0.64 | 0.260 | 0.11 | 4.315 | 26.77 | −55.99 | −224.60 | −432.82 | yes |
| −1.0 | 39.568 | 0.16 | 0.126 | 0.10 | 4.289 | 26.61 | −56.69 | −225.95 | −434.84 | yes |
| 0.0 | 39.968 | 0.00 | 0.000 | 0.10 | 4.262 | 26.44 | −57.50 | −227.53 | −437.20 | yes |
| 1.0 | 40.368 | 0.15 | −0.118 | 0.11 | 4.239 | 26.29 | −58.01 | −228.53 | −438.68 | yes |
| 2.0 | 40.768 | 0.59 | −0.230 | 0.10 | 4.217 | 26.16 | −58.43 | −229.32 | −439.86 | yes |
| 3.5 | 41.367 | 1.73 | −0.383 | 0.10 | 4.183 | 25.95 | −59.43 | −231.28 | −442.77 | yes |
| 5.0 | 41.967 | 3.39 | −0.508 | 0.10 | 4.156 | 25.78 | −60.00 | −232.39 | −444.43 | yes |
| 7.0 | 42.766 | 4.89 | −0.479 | 0.10 | 4.155 | 25.77 | −60.25 | −232.88 | −445.16 | no |
| 9.5 | 43.765 | 8.45 | −0.629 | 0.09 | 4.122 | 25.57 | −60.90 | −234.12 | −447.01 | no |

Modes that are imaginary or under 0.1 THz are left out of the sums, and take their entropy with them. So the fit uses the longest run of volumes round the static one in which a real lowest mode keeps a third of its frequency, the share that is left out changes by under 0.05%, the cell relaxed, and the results lie on smooth curves.

The static energy is fitted by a third-order Birch–Murnaghan curve, which gives the calculated pressures within 0.01 GPa, and the phonons' free energy by a parabola, which misses it at 300 K by at most 0.146 meV per atom. Their sum F is least at the equilibrium volume. There B = V·∂²F/∂V², α = (∂s/∂V)/B with s the entropy, and Cp = Cv + T·V·B·α².

| T (K) | Volume (Å³/atom) | B (GPa) | α volume (10⁻⁶/K) | The same to first order | Cp (J/(K mol of atoms)) |
| --- | --- | --- | --- | --- | --- |
| 0 | 40.1652 | 12.1 | 0.0 | 0.0 | 0.000 |
| 50 | 40.2068 | 12.2 | 39.3 | 50.9 | 12.976 |
| 75 | 40.2509 | 12.2 | 47.2 | 59.9 | 16.605 |
| 100 | 40.3011 | 12.2 | 51.4 | 65.0 | 18.826 |
| 125 | 40.3537 | 12.3 | 53.6 | 68.1 | 20.302 |
| 150 | 40.4089 | 12.3 | 54.8 | 70.3 | 21.332 |
| 200 | 40.5210 | 12.4 | 55.5 | 72.9 | 22.622 |
| 250 | 40.6331 | 12.5 | 55.0 | 74.3 | 23.361 |
| 300 | 40.7444 | 12.6 | 54.0 | 75.1 | 23.824 |
| 350 | 40.8531 | 12.8 | 52.8 | 75.6 | 24.139 |
| 400 | 40.9593 | 12.9 | 51.3 | none | 24.368 |
| 450 | 41.0629 | 13.0 | 49.9 | none | 24.540 |
| 500 | 41.1640 | 13.2 | 48.3 | none | 24.675 |
| 600 | 41.3576 | 13.5 | 45.3 | none | 24.871 |
| 700 | 41.5394 | 13.8 | 42.4 | none | 25.002 |
| 800 | 41.7092 | 14.2 | 39.6 | none | 25.091 |
| 900 | 41.8689 | 14.6 | 36.9 | none | 25.153 |

By 1000 K the least free energy has left the volumes in the fit, and no value is given.

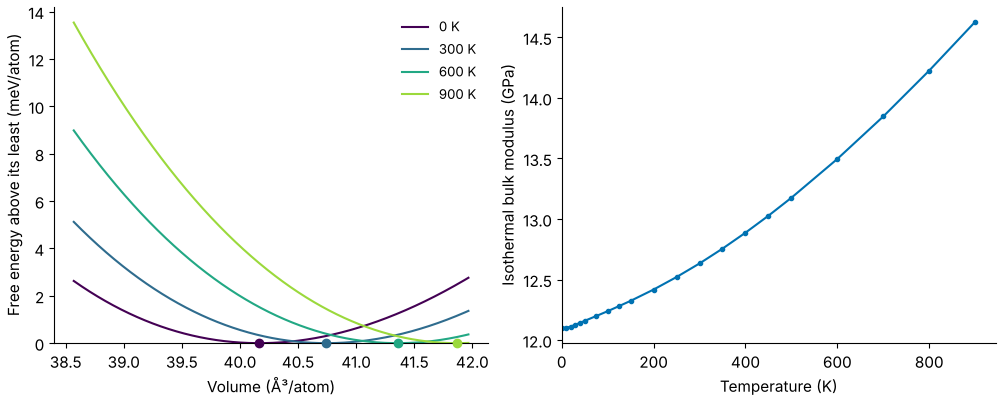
The fitted quasi-harmonic free energy of F1 against volume, each curve measured from its own lowest value, with a dot on each minimum that lies inside the range (left). The bulk modulus is the curvature at the minimum (right).

### Error bars

The first-order calculation was repeated with a supercell of 480 atoms, a mesh of 8×4×4 and strains of ±1.0%. Its lowest mode is 0.16 THz. At 300 K the two runs give the following.

| Run | α along a (10⁻⁶/K) | along b | along c | α volume | γ = αBV/Cv | Static B (GPa) | Cp (J/(K mol of atoms)) | Entropy (J/(K mol of atoms)) |
| --- | --- | --- | --- | --- | --- | --- | --- | --- |
| Main | 39.96 | 1.86 | 38.58 | 75.10 | 0.94 | 12.30 | 24.47 | 45.44 |
| Repeated | 40.15 | 15.25 | 19.16 | 72.24 | 0.91 | 12.30 | 24.19 | 45.44 |

The fit over volume was repeated without an outer volume.

| Fit | B (GPa) | α volume (10⁻⁶/K) |
| --- | --- | --- |
| All volumes | 12.63 | 54.04 |
| Without the smallest | 12.66 | 53.98 |

The potential was tested against r²SCAN+rVV10 in a cell of 48 atoms of F1, at rest and with every atom moved at random by about 0.06 Å along each axis, one way and then the opposite way. The part of the forces that changes sign is harmonic, and the part that keeps its sign is anharmonic.

| Part | DFT's rms force (eV/Å) | The potential's over DFT's, by least squares | Rms miss |
| --- | --- | --- | --- |
| Harmonic | 1.2577 | 0.99 | 2% |
| Anharmonic | 0.5850 | 0.87 | 13% |

Scaling each set of constants to match DFT gives a further row. The expansion goes as the cubic constants over the square of the harmonic ones, γ as their plain ratio, B as the harmonic ones, and the entropy as −1.5R times their logarithm.

| Value | Source | Arithmetic | Change |
| --- | --- | --- | --- |
| Volume expansion, first order (10⁻⁶/K) | supercell, mesh and strain | 72.24 − 75.10 | −2.86 |
| Volume expansion, first order (10⁻⁶/K) | the two theories | 54.04 − 75.10 | −21.06 |
| Volume expansion, first order (10⁻⁶/K) | the potential against DFT | 75.10 × (0.99²/0.87 − 1) | 9.50 |
| Volume expansion, quasi-harmonic over volume (10⁻⁶/K) | the two theories | 75.10 − 54.04 | 21.06 |
| Volume expansion, quasi-harmonic over volume (10⁻⁶/K) | the fit's range | 53.98 − 54.04 | −0.06 |
| Volume expansion, quasi-harmonic over volume (10⁻⁶/K) | the potential against DFT | 54.04 × (0.99²/0.87 − 1) | 6.84 |
| Grüneisen parameter, αBV/Cv | supercell, mesh and strain | 0.91 − 0.94 | −0.03 |
| Grüneisen parameter, αBV/Cv | the two theories | −21.06 × 0.0126, which is BV/Cv in 10⁶ K | −0.27 |
| Grüneisen parameter, αBV/Cv | the potential against DFT | 0.94 × (0.99/0.87 − 1) | 0.13 |
| Cp (J/(K mol of atoms)) | supercell, mesh and strain | 24.19 − 24.47 | −0.28 |
| Cp (J/(K mol of atoms)) | the expansion's bar | 2 × 23.28/127.02 × 0.94, which is Cp − Cv; 127.02 is the sum of the principal expansions without their signs | 0.34 |
| Vibrational entropy (J/(K mol of atoms)) | supercell, mesh and strain | 45.44 − 45.44 | 0.00 |
| Vibrational entropy (J/(K mol of atoms)) | the potential against DFT | 1.5R × ln 0.99 | −0.13 |
| Static bulk modulus (GPa) | supercell, mesh and strain | 12.30 − 12.30 | 0.00 |
| Static bulk modulus (GPa) | the potential against DFT | 12.30 × (1/0.99 − 1) | 0.12 |
| Bulk modulus, quasi-harmonic over volume (GPa) | the fit's range | 12.66 − 12.63 | 0.03 |
| Bulk modulus, quasi-harmonic over volume (GPa) | the potential against DFT | 12.63 × (1/0.99 − 1) | 0.13 |

A value's bar is the root of the sum of the squares of its changes, and at least one in the last place that is printed.

## The polymorph's values

| At 300 K | Value | Error bar | The bar covers |
| --- | --- | --- | --- |
| Volume expansion, first order (10⁻⁶/K) | 75.1 | ±23.3 | supercell, mesh and strain; the two theories; the potential against DFT |
| Volume expansion, quasi-harmonic over volume (10⁻⁶/K) | 54.0 | ±22.1 | the two theories; the fit's range; the potential against DFT |
| Grüneisen parameter, αBV/Cv | 0.94 | ±0.30 | supercell, mesh and strain; the two theories; the potential against DFT |
| Cp (J/(K mol of atoms)) | 24.47 | ±0.44 | supercell, mesh and strain; the expansion's bar |
| Vibrational entropy (J/(K mol of atoms)) | 45.44 | ±0.13 | supercell, mesh and strain; the potential against DFT |
| Static bulk modulus (GPa) | 12.3 | ±0.1 | supercell, mesh and strain; the potential against DFT |
| Bulk modulus, quasi-harmonic over volume (GPa) | 12.6 | ±0.1 | the fit's range; the potential against DFT |
| Cp (J/(g K)) | 0.337 | ±0.006 | supercell, mesh and strain; the expansion's bar |
| Debye temperature of the hot limit, from the mean square frequency (K) | 431 | not calculated | nothing |

The linear expansion of F1 at 300 K, to first order and in 10⁻⁶/K, is:

| Run | Along a | Along b | Along c | Least principal value | Middle | Greatest |
| --- | --- | --- | --- | --- | --- | --- |
| Main | 40.0 | 1.9 | 38.6 | −26.0 | 12.0 | 89.0 |
| Repeated with other settings | 40.2 | 15.2 | 19.2 | −9.9 | 23.7 | 58.4 |

As a test, six supercells were drawn from the harmonic phonons' own distribution of displacements, with zero-point motion. This is the rms force that the harmonic constants miss in them, as a share of the whole, at the first of 100, 300 and 600 K where it passes 40%. The test's supercell is smaller than the phonons', and has harmonic constants of its own. A large share need not shift an element's mean frequency much.

| T (K) | All atoms of F1 | N | As | Rb | Sr |
| --- | --- | --- | --- | --- | --- |
| 300 | 34% | 36% | 36% | 43% | 24% |
| 600 | 46% | 47% | 48% | 59% | 38% |

No bar covers anharmonicity beyond the quasi-harmonic level or the functional's error. The test against DFT enters only as overall ratios of the forces in a fixed cell, and strains nothing, so the potential's error can be far over these bars, most of all in the bulk modulus. In F1 46% of the rms force at 600 K isn't harmonic, so its values at that temperature and above are rough. For Rb in F1 43% of the rms force isn't harmonic at 300 K, so that element's motion is rough from there. No separate long-range electric term is added to the phonons, so the splitting of longitudinal from transverse optical modes is missing at Γ and rough near it. Values above room temperature assume that the phase survives. The electrons' heat capacity is left out.




The quasi-harmonic bulk modulus rises on warming here, which is suspect. The scan over volume keeps the shape of least static
  energy at each volume, and not that of least free energy. In another structure, where that was tested by freeing all six
  strains, it had left the expansion above 300 K too low. So the quasi-harmonic values are rough, most of all when hot.